# The orderings of Be6Si2SeCl24 on framework F4

The nominal charges in Be6Si2SeCl24 are Be +2, Si +4, Se +4 and Cl -1. This lists ways in which its elements can be arranged on one framework, each relaxed, atoms and cell together. These energies come from a learned interatomic potential, not from DFT, and are for static structures at zero pressure.

Framework F4 was taken from state S1542. In its cell of 33 atoms, Si and Se share sites, which gives 3 arrangements. With the shared sites taken as alike it has space group P1, and 1 symmetry operations map the cell on itself. Symmetry leaves 3 distinct ones, and all were relaxed. In 2 the atoms left the framework as they relaxed.

The mean cell, in Å and degrees: a 6.201, b 6.494, c 22.211, α 85.2, β 95.1, γ 85.9
Its other atoms, in fractional coordinates:
Be 0.468 0.336 0.032
Be 0.771 0.385 0.877
Be 0.863 0.676 0.381
Be 0.932 0.460 0.987
Be 0.568 0.450 0.349
Be 0.449 0.383 0.618
Cl 0.785 0.171 0.220
Cl 0.432 0.510 0.541
Cl 0.938 0.195 0.948
Cl 0.195 0.894 0.859
Cl 0.743 0.457 0.058
Cl 0.061 0.834 0.418
Cl 0.442 0.055 0.034
Cl 0.869 0.369 0.385
Cl 0.455 0.338 0.874
Cl 0.590 0.072 0.628
Cl 0.035 0.707 0.257
Cl 0.903 0.385 0.800
Cl 0.560 0.756 0.345
Cl 0.928 0.742 0.581
Cl 0.992 0.909 0.116
Cl 0.973 0.234 0.545
Cl 0.358 0.281 0.326
Cl 0.113 0.967 0.715
Cl 0.366 0.457 0.692
Cl 0.797 0.662 0.918
Cl 0.227 0.555 0.017
Cl 0.558 0.754 0.180
Cl 0.596 0.950 0.781
Cl 0.552 0.013 0.482
The shared sites:
1 0.765 0.014 0.554
2 0.839 0.888 0.192
3 0.285 0.106 0.790

Each line gives the elements on the shared sites in that order, the space group before relaxing if it isn't P1, the number of arrangements that symmetry makes the same as this one, the relaxed volume in Å³/atom, and the energy in meV per atom above the lowest state of Be6Si2SeCl24 that the search found. 

Se Si Si, ×1, 26.88, +75.8, left the framework
Si Se Si, ×1, 26.20, +90.6, left the framework
Si Si Se, ×1, 26.82, +79.8

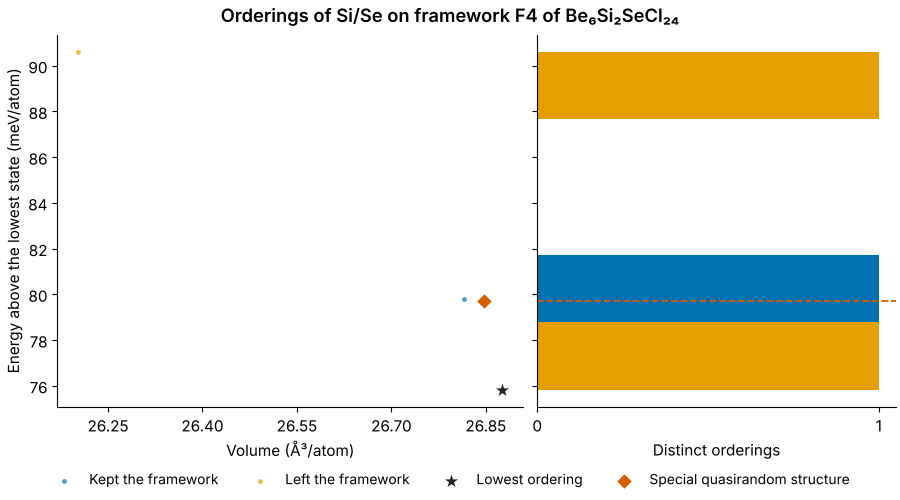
The 3 distinct orderings of Si/Se in the 33-atom cell of framework F4 lie from +75.8 to +90.6 meV/atom once relaxed. The special quasirandom structure lies at +79.7. The mean over all arrangements is +82.1. In 2 the atoms left the framework.
